# The melt: density, structure, diffusion and viscosity: NiH2BrN, polymorph S53

The nominal charges in NiH2BrN are Ni +2, H +1, Br -1 and N -3.

Classical molecular dynamics of the melt in a learned interatomic potential, with diffusion from mean squared displacements and viscosity from the Green–Kubo relation. A melt has no memory of a polymorph, so this holds for the composition. The box holds 360 atoms for 41 ps, so the melt cannot part into two liquids or lose a gas as a real one might, and diffusion in so small a box is somewhat too slow. The nuclei are classical, and the potential has no explicit electrons.

A box of 360 atoms was melted at 1589 K and drawn out into a cube. Copies were run at 1.05, 1.2 and 1.35 times 1070 K, a working value that was set from the runs on polymorph S53 and is not a melting point. Each settled for 6 ps and was measured for 10 ps at zero pressure, and then ran for 25 ps at its mean volume with a weak thermostat. The time step was 0.8 fs.

A run is left out if it swelled to over 2.5 times the volume of the crystal at rest, as when something boils off, or if its volume drifted steadily by over 6% from the first three tenths of the measured stretch to the last three. So is any run hotter than one that swelled.

| T (K) | Volume over the crystal's | Drift (%) | Kept |
| --- | --- | --- | --- |
| 1120 | 1.48 ± 0.03 | -4.4 | yes |
| 1280 | 1.51 ± 0.02 | -1.1 | yes |
| 1440 | 1.62 ± 0.04 | -0.9 | yes |

At 1120 K the volume still changed by over 3%, so the values there are rough.

## Density and heat capacity

The enthalpy is measured from the crystal at rest, whose volume is 12.43 Å³ per atom. Errors are from five blocks, and are doubled, since a melt's blocks are correlated. The density is 1.66054 × 30.924/V, where 30.924 is the mean atomic mass.

| T set (K) | T found (K) | Enthalpy (meV/atom) | V (Å³/atom) | Density (g/cm³) |
| --- | --- | --- | --- | --- |
| 1120 | 1147 | 387.9 ± 7.3 | 18.45 ± 0.43 | 2.782 ± 0.066 |
| 1280 | 1294 | 436.7 ± 6.9 | 18.81 ± 0.28 | 2.730 ± 0.041 |
| 1440 | 1410 | 479.2 ± 4.1 | 20.12 ± 0.53 | 2.553 ± 0.068 |

A melt that is still settling, or boiling, shows a drift. These are successive tenths of each measured stretch, as the enthalpy and V.

| Tenth | 1120 K | 1280 K | 1440 K |
| --- | --- | --- | --- |
| 1 | 384.1, 18.97 | 449.1, 19.02 | 474.2, 19.89 |
| 2 | 396.0, 19.03 | 443.4, 18.75 | 474.2, 19.51 |
| 3 | 405.3, 18.88 | 427.6, 18.53 | 475.6, 19.98 |
| 4 | 391.0, 18.89 | 427.8, 19.19 | 473.3, 20.83 |
| 5 | 383.9, 18.56 | 431.3, 19.52 | 480.3, 21.35 |
| 6 | 382.3, 18.12 | 429.1, 19.02 | 481.0, 20.72 |
| 7 | 374.1, 17.69 | 439.4, 18.37 | 482.2, 20.00 |
| 8 | 379.6, 17.96 | 443.8, 18.65 | 482.7, 19.53 |
| 9 | 393.5, 17.93 | 439.0, 18.44 | 484.6, 19.52 |
| 10 | 389.0, 18.51 | 437.0, 18.59 | 483.7, 19.82 |

A straight line's slope is Σ (T − T̄) y / Σ (T − T̄)², with the temperatures found, and its error is from the points' errors or their scatter, whichever is larger. With y = ln V the expansion is 11.09/34745 = 319 ± 134 × 10⁻⁶/K, and with y the enthalpy the heat capacity is 12038/34745 = 0.3465 meV/K per atom, or 4.02 ± 0.38 k.

## Structure

g(r) is the density of one element's atoms at a distance r from another's, over their mean density. It was gathered in steps of 0.05 Å, and is printed in steps of 0.1 Å from the first that isn't empty.

At 1120 K:

| r (Å) | H–H | H–N | H–Ni | H–Br | N–N | N–Ni | N–Br | Ni–Ni | Ni–Br | Br–Br |
| --- | --- | --- | --- | --- | --- | --- | --- | --- | --- | --- |
| 0.85 | 0 | 0.22 | 0 | 0 | 0 | 0 | 0 | 0 | 0 | 0 |
| 0.95 | 0 | 21.41 | 0 | 0 | 0 | 0 | 0 | 0 | 0 | 0 |
| 1.05 | 0 | 42.75 | 0 | 0 | 0 | 0 | 0 | 0 | 0 | 0 |
| 1.15 | 0 | 5.01 | 0 | 0 | 0 | 0 | 0 | 0 | 0 | 0 |
| 1.25 | 0.01 | 0.12 | 0 | 0 | 0 | 0 | 0 | 0 | 0 | 0 |
| 1.35 | 0.26 | 0 | 0 | 0 | 0 | 0 | 0 | 0 | 0 | 0 |
| 1.45 | 1.61 | 0 | 0 | 0 | 0 | 0 | 0 | 0 | 0 | 0 |
| 1.55 | 4.03 | 0 | 0 | 0 | 0 | 0 | 0 | 0 | 0 | 0 |
| 1.65 | 5.02 | 0 | 0 | 0 | 0 | 0.04 | 0 | 0 | 0 | 0 |
| 1.75 | 2.78 | 0 | 0 | 0 | 0 | 1.77 | 0 | 0 | 0 | 0 |
| 1.85 | 0.76 | 0 | 0.03 | 0 | 0 | 9.45 | 0 | 0 | 0 | 0 |
| 1.95 | 0.41 | 0.01 | 0.10 | 0 | 0 | 13.68 | 0 | 0 | 0 | 0 |
| 2.05 | 0.42 | 0.05 | 0.41 | 0.03 | 0 | 8.70 | 0 | 0 | 0.04 | 0 |
| 2.15 | 0.48 | 0.12 | 1.09 | 0.11 | 0 | 3.10 | 0 | 0.01 | 0.47 | 0 |
| 2.25 | 0.56 | 0.23 | 2.38 | 0.22 | 0.09 | 0.83 | 0 | 0.11 | 2.41 | 0 |
| 2.35 | 0.63 | 0.35 | 3.84 | 0.46 | 0.23 | 0.31 | 0 | 0.21 | 4.64 | 0 |
| 2.45 | 0.62 | 0.54 | 4.96 | 0.58 | 0.48 | 0.09 | 0 | 0.47 | 5.10 | 0 |
| 2.55 | 0.64 | 0.65 | 4.86 | 0.77 | 1.00 | 0.06 | 0.01 | 0.66 | 4.01 | 0 |
| 2.65 | 0.68 | 0.82 | 3.55 | 0.94 | 1.31 | 0.05 | 0.05 | 0.90 | 2.59 | 0 |
| 2.75 | 0.71 | 0.92 | 2.04 | 1.01 | 1.64 | 0.06 | 0.15 | 1.16 | 1.63 | 0 |
| 2.85 | 0.73 | 0.89 | 0.96 | 1.18 | 1.69 | 0.07 | 0.46 | 1.40 | 1.10 | 0 |
| 2.95 | 0.75 | 1.01 | 0.55 | 1.26 | 1.57 | 0.12 | 0.94 | 1.60 | 0.72 | 0.03 |
| 3.05 | 0.75 | 1.03 | 0.38 | 1.28 | 1.58 | 0.17 | 1.51 | 1.67 | 0.52 | 0.13 |
| 3.15 | 0.82 | 1.03 | 0.35 | 1.35 | 1.56 | 0.22 | 1.82 | 1.69 | 0.51 | 0.28 |
| 3.25 | 0.85 | 1.08 | 0.37 | 1.30 | 1.45 | 0.28 | 2.31 | 1.62 | 0.44 | 0.53 |
| 3.35 | 0.89 | 1.15 | 0.41 | 1.30 | 1.31 | 0.34 | 2.51 | 1.44 | 0.46 | 0.87 |
| 3.45 | 0.92 | 1.23 | 0.47 | 1.33 | 1.12 | 0.41 | 2.44 | 1.21 | 0.46 | 1.17 |
| 3.55 | 0.96 | 1.22 | 0.50 | 1.35 | 1.11 | 0.45 | 2.32 | 1.15 | 0.50 | 1.60 |
| 3.65 | 0.93 | 1.19 | 0.56 | 1.40 | 1.20 | 0.52 | 2.12 | 0.97 | 0.50 | 1.69 |
| 3.75 | 0.96 | 1.17 | 0.62 | 1.34 | 1.28 | 0.60 | 1.93 | 0.71 | 0.59 | 1.79 |
| 3.85 | 0.98 | 1.10 | 0.70 | 1.45 | 1.15 | 0.73 | 1.70 | 0.65 | 0.63 | 1.74 |
| 3.95 | 1.04 | 1.11 | 0.72 | 1.47 | 0.90 | 0.79 | 1.53 | 0.55 | 0.66 | 1.63 |
| 4.05 | 1.00 | 1.12 | 0.78 | 1.49 | 0.70 | 0.83 | 1.36 | 0.61 | 0.75 | 1.50 |
| 4.15 | 1.03 | 1.09 | 0.82 | 1.44 | 0.58 | 0.87 | 1.30 | 0.62 | 0.77 | 1.42 |
| 4.25 | 1.05 | 1.06 | 0.88 | 1.36 | 0.49 | 0.99 | 1.14 | 0.60 | 0.86 | 1.32 |
| 4.35 | 1.03 | 1.04 | 0.96 | 1.32 | 0.51 | 1.01 | 0.98 | 0.60 | 0.87 | 1.29 |
| 4.45 | 1.05 | 0.97 | 0.96 | 1.22 | 0.51 | 1.07 | 0.90 | 0.67 | 0.99 | 1.17 |
| 4.55 | 1.07 | 0.86 | 1.05 | 1.13 | 0.45 | 1.05 | 0.80 | 0.65 | 1.03 | 1.11 |
| 4.65 | 1.05 | 0.74 | 1.07 | 1.08 | 0.56 | 1.10 | 0.74 | 0.61 | 1.07 | 0.97 |
| 4.75 | 1.09 | 0.69 | 1.12 | 1.02 | 0.60 | 1.11 | 0.74 | 0.70 | 1.16 | 0.94 |
| 4.85 | 1.00 | 0.70 | 1.08 | 0.94 | 0.65 | 1.07 | 0.69 | 0.64 | 1.22 | 0.84 |
| 4.95 | 0.97 | 0.72 | 1.11 | 0.87 | 0.68 | 1.01 | 0.69 | 0.75 | 1.27 | 0.84 |
| 5.05 | 0.93 | 0.72 | 1.14 | 0.86 | 0.72 | 1.05 | 0.67 | 0.75 | 1.22 | 0.79 |
| 5.15 | 0.91 | 0.77 | 1.14 | 0.82 | 0.69 | 1.00 | 0.69 | 0.75 | 1.19 | 0.78 |
| 5.25 | 0.87 | 0.80 | 1.08 | 0.82 | 0.82 | 1.04 | 0.68 | 0.80 | 1.23 | 0.80 |
| 5.35 | 0.87 | 0.85 | 1.06 | 0.78 | 0.90 | 0.97 | 0.71 | 0.89 | 1.15 | 0.77 |
| 5.45 | 0.87 | 0.87 | 1.06 | 0.79 | 0.92 | 1.02 | 0.78 | 0.92 | 1.16 | 0.72 |
| 5.55 | 0.88 | 0.92 | 1.01 | 0.77 | 0.93 | 1.02 | 0.85 | 1.00 | 1.10 | 0.79 |
| 5.65 | 0.90 | 0.94 | 0.99 | 0.84 | 0.98 | 0.94 | 0.86 | 1.02 | 1.02 | 0.82 |
| 5.75 | 0.91 | 0.99 | 0.97 | 0.85 | 1.11 | 0.93 | 0.88 | 1.03 | 1.04 | 0.85 |
| 5.85 | 0.93 | 0.99 | 0.98 | 0.88 | 1.12 | 0.93 | 0.95 | 1.04 | 0.99 | 0.83 |
| 5.95 | 0.97 | 1.04 | 0.95 | 0.92 | 1.13 | 0.94 | 0.94 | 1.03 | 0.97 | 0.95 |

At 1280 K:

| r (Å) | H–H | H–N | H–Ni | H–Br | N–N | N–Ni | N–Br | Ni–Ni | Ni–Br | Br–Br |
| --- | --- | --- | --- | --- | --- | --- | --- | --- | --- | --- |
| 0.85 | 0 | 0.28 | 0 | 0 | 0 | 0 | 0 | 0 | 0 | 0 |
| 0.95 | 0 | 21.97 | 0 | 0 | 0 | 0 | 0 | 0 | 0 | 0 |
| 1.05 | 0 | 41.76 | 0 | 0 | 0 | 0 | 0 | 0 | 0 | 0 |
| 1.15 | 0 | 6.37 | 0 | 0 | 0 | 0 | 0 | 0 | 0 | 0 |
| 1.25 | 0.06 | 0.20 | 0 | 0 | 0 | 0 | 0 | 0 | 0 | 0 |
| 1.35 | 0.44 | 0 | 0 | 0 | 0 | 0 | 0 | 0 | 0 | 0 |
| 1.45 | 1.72 | 0 | 0 | 0 | 0 | 0 | 0 | 0 | 0 | 0 |
| 1.55 | 3.89 | 0 | 0 | 0 | 0 | 0.01 | 0 | 0 | 0 | 0 |
| 1.65 | 4.90 | 0 | 0 | 0 | 0 | 0.05 | 0 | 0 | 0 | 0 |
| 1.75 | 2.83 | 0 | 0.02 | 0 | 0 | 2.08 | 0 | 0 | 0 | 0 |
| 1.85 | 1.03 | 0 | 0.05 | 0 | 0 | 8.73 | 0 | 0 | 0 | 0 |
| 1.95 | 0.47 | 0.03 | 0.21 | 0.01 | 0 | 12.79 | 0 | 0 | 0 | 0 |
| 2.05 | 0.48 | 0.09 | 0.58 | 0.07 | 0 | 8.57 | 0 | 0 | 0.07 | 0 |
| 2.15 | 0.50 | 0.19 | 1.34 | 0.10 | 0.01 | 3.81 | 0 | 0.03 | 0.82 | 0 |
| 2.25 | 0.59 | 0.29 | 2.39 | 0.25 | 0.06 | 1.44 | 0 | 0.12 | 2.95 | 0 |
| 2.35 | 0.63 | 0.45 | 3.80 | 0.41 | 0.17 | 0.41 | 0 | 0.30 | 4.65 | 0 |
| 2.45 | 0.64 | 0.56 | 4.56 | 0.57 | 0.56 | 0.18 | 0 | 0.53 | 4.67 | 0 |
| 2.55 | 0.71 | 0.69 | 4.48 | 0.74 | 0.84 | 0.13 | 0.01 | 0.69 | 3.44 | 0 |
| 2.65 | 0.68 | 0.80 | 3.42 | 0.95 | 1.40 | 0.11 | 0.04 | 0.93 | 2.33 | 0 |
| 2.75 | 0.69 | 0.89 | 2.33 | 1.02 | 1.85 | 0.10 | 0.18 | 1.23 | 1.57 | 0 |
| 2.85 | 0.73 | 1.00 | 1.29 | 1.16 | 1.78 | 0.14 | 0.46 | 1.50 | 1.01 | 0.01 |
| 2.95 | 0.81 | 1.04 | 0.71 | 1.21 | 1.82 | 0.12 | 0.85 | 1.55 | 0.77 | 0.05 |
| 3.05 | 0.80 | 1.07 | 0.49 | 1.20 | 1.72 | 0.21 | 1.45 | 1.65 | 0.57 | 0.19 |
| 3.15 | 0.84 | 1.14 | 0.45 | 1.29 | 1.63 | 0.25 | 1.79 | 1.54 | 0.55 | 0.36 |
| 3.25 | 0.89 | 1.12 | 0.44 | 1.28 | 1.62 | 0.31 | 2.11 | 1.36 | 0.45 | 0.69 |
| 3.35 | 0.95 | 1.21 | 0.46 | 1.25 | 1.43 | 0.41 | 2.26 | 1.36 | 0.48 | 0.94 |
| 3.45 | 0.98 | 1.35 | 0.49 | 1.21 | 1.33 | 0.45 | 2.30 | 1.28 | 0.43 | 1.28 |
| 3.55 | 0.99 | 1.35 | 0.55 | 1.30 | 1.37 | 0.50 | 2.10 | 1.03 | 0.50 | 1.47 |
| 3.65 | 1.05 | 1.26 | 0.59 | 1.29 | 1.20 | 0.51 | 1.98 | 0.95 | 0.50 | 1.79 |
| 3.75 | 1.01 | 1.26 | 0.65 | 1.28 | 1.22 | 0.71 | 1.79 | 0.78 | 0.56 | 1.68 |
| 3.85 | 1.04 | 1.24 | 0.66 | 1.39 | 1.14 | 0.72 | 1.67 | 0.64 | 0.64 | 1.74 |
| 3.95 | 1.00 | 1.21 | 0.74 | 1.42 | 0.95 | 0.74 | 1.46 | 0.63 | 0.64 | 1.64 |
| 4.05 | 1.10 | 1.17 | 0.78 | 1.43 | 0.77 | 0.86 | 1.35 | 0.64 | 0.70 | 1.56 |
| 4.15 | 1.11 | 1.15 | 0.82 | 1.39 | 0.67 | 0.84 | 1.25 | 0.61 | 0.80 | 1.52 |
| 4.25 | 1.09 | 1.10 | 0.89 | 1.34 | 0.59 | 0.94 | 1.13 | 0.57 | 0.84 | 1.29 |
| 4.35 | 1.11 | 1.02 | 0.96 | 1.29 | 0.56 | 0.99 | 1.10 | 0.63 | 0.94 | 1.19 |
| 4.45 | 1.11 | 0.95 | 0.96 | 1.19 | 0.53 | 1.03 | 0.93 | 0.64 | 0.95 | 1.19 |
| 4.55 | 1.10 | 0.86 | 1.02 | 1.12 | 0.52 | 1.08 | 0.81 | 0.61 | 1.01 | 1.07 |
| 4.65 | 1.04 | 0.79 | 1.02 | 1.05 | 0.56 | 1.09 | 0.77 | 0.69 | 1.11 | 0.98 |
| 4.75 | 1.07 | 0.74 | 1.07 | 1.02 | 0.59 | 1.06 | 0.73 | 0.62 | 1.15 | 0.89 |
| 4.85 | 1.01 | 0.74 | 1.11 | 0.95 | 0.68 | 1.10 | 0.71 | 0.66 | 1.19 | 0.85 |
| 4.95 | 0.99 | 0.73 | 1.14 | 0.90 | 0.70 | 1.05 | 0.70 | 0.73 | 1.21 | 0.82 |
| 5.05 | 0.95 | 0.74 | 1.10 | 0.83 | 0.72 | 1.05 | 0.72 | 0.78 | 1.22 | 0.82 |
| 5.15 | 0.91 | 0.78 | 1.08 | 0.83 | 0.72 | 1.03 | 0.70 | 0.82 | 1.17 | 0.82 |
| 5.25 | 0.86 | 0.82 | 1.11 | 0.79 | 0.82 | 1.00 | 0.70 | 0.87 | 1.17 | 0.79 |
| 5.35 | 0.87 | 0.85 | 1.07 | 0.82 | 0.87 | 1.00 | 0.76 | 0.89 | 1.15 | 0.75 |
| 5.45 | 0.86 | 0.84 | 1.05 | 0.82 | 0.93 | 1.00 | 0.80 | 0.91 | 1.11 | 0.81 |
| 5.55 | 0.92 | 0.90 | 1.05 | 0.85 | 0.94 | 0.93 | 0.81 | 0.94 | 1.13 | 0.84 |
| 5.65 | 0.90 | 0.94 | 1.02 | 0.85 | 1.00 | 0.97 | 0.86 | 0.99 | 1.08 | 0.73 |
| 5.75 | 0.92 | 0.97 | 0.97 | 0.84 | 1.02 | 0.97 | 0.92 | 1.02 | 1.06 | 0.83 |
| 5.85 | 0.93 | 0.99 | 0.95 | 0.88 | 0.99 | 0.91 | 0.96 | 1.09 | 1.04 | 0.88 |
| 5.95 | 0.96 | 1.02 | 0.95 | 0.91 | 1.07 | 0.92 | 0.99 | 1.08 | 0.99 | 0.92 |

At 1440 K:

| r (Å) | H–H | H–N | H–Ni | H–Br | N–N | N–Ni | N–Br | Ni–Ni | Ni–Br | Br–Br |
| --- | --- | --- | --- | --- | --- | --- | --- | --- | --- | --- |
| 0.85 | 0 | 0.47 | 0 | 0 | 0 | 0 | 0 | 0 | 0 | 0 |
| 0.95 | 0 | 23.45 | 0 | 0 | 0 | 0 | 0 | 0 | 0 | 0 |
| 1.05 | 0 | 42.81 | 0 | 0 | 0 | 0 | 0 | 0 | 0 | 0 |
| 1.15 | 0.01 | 8.10 | 0 | 0 | 0 | 0 | 0 | 0 | 0 | 0 |
| 1.25 | 0.06 | 0.43 | 0 | 0 | 0 | 0 | 0 | 0 | 0 | 0 |
| 1.35 | 0.50 | 0.02 | 0 | 0 | 0 | 0 | 0 | 0 | 0 | 0 |
| 1.45 | 1.79 | 0 | 0 | 0 | 0 | 0 | 0 | 0 | 0 | 0 |
| 1.55 | 4.22 | 0 | 0 | 0 | 0 | 0 | 0 | 0 | 0 | 0 |
| 1.65 | 5.09 | 0 | 0.01 | 0 | 0 | 0.30 | 0.01 | 0 | 0 | 0 |
| 1.75 | 3.09 | 0.01 | 0.03 | 0 | 0 | 2.57 | 0.02 | 0 | 0 | 0 |
| 1.85 | 1.20 | 0.02 | 0.08 | 0 | 0 | 8.83 | 0.07 | 0 | 0 | 0 |
| 1.95 | 0.52 | 0.04 | 0.31 | 0.03 | 0 | 12.31 | 0.08 | 0 | 0 | 0 |
| 2.05 | 0.42 | 0.09 | 0.69 | 0.08 | 0 | 8.75 | 0.02 | 0 | 0.11 | 0 |
| 2.15 | 0.46 | 0.14 | 1.45 | 0.18 | 0.01 | 4.14 | 0.01 | 0.05 | 0.98 | 0 |
| 2.25 | 0.50 | 0.28 | 2.50 | 0.31 | 0.04 | 1.73 | 0 | 0.25 | 3.21 | 0 |
| 2.35 | 0.58 | 0.39 | 3.88 | 0.47 | 0.14 | 0.71 | 0 | 0.28 | 4.84 | 0 |
| 2.45 | 0.64 | 0.54 | 4.55 | 0.63 | 0.39 | 0.30 | 0 | 0.56 | 4.60 | 0 |
| 2.55 | 0.68 | 0.60 | 4.47 | 0.79 | 0.63 | 0.20 | 0 | 0.81 | 3.45 | 0 |
| 2.65 | 0.65 | 0.78 | 3.48 | 0.89 | 0.98 | 0.14 | 0.07 | 0.99 | 2.40 | 0 |
| 2.75 | 0.66 | 0.86 | 2.36 | 0.94 | 1.54 | 0.11 | 0.17 | 1.28 | 1.61 | 0 |
| 2.85 | 0.73 | 0.92 | 1.40 | 1.08 | 1.78 | 0.14 | 0.44 | 1.36 | 1.03 | 0.03 |
| 2.95 | 0.77 | 1.00 | 0.80 | 1.22 | 1.79 | 0.17 | 0.95 | 1.47 | 0.83 | 0.08 |
| 3.05 | 0.83 | 1.06 | 0.55 | 1.26 | 2.05 | 0.18 | 1.31 | 1.60 | 0.60 | 0.15 |
| 3.15 | 0.80 | 1.05 | 0.49 | 1.18 | 1.72 | 0.22 | 1.81 | 1.64 | 0.55 | 0.37 |
| 3.25 | 0.89 | 1.17 | 0.42 | 1.21 | 1.80 | 0.30 | 2.19 | 1.48 | 0.54 | 0.74 |
| 3.35 | 0.92 | 1.20 | 0.47 | 1.28 | 1.62 | 0.35 | 2.30 | 1.38 | 0.52 | 0.94 |
| 3.45 | 0.96 | 1.28 | 0.50 | 1.32 | 1.49 | 0.43 | 2.26 | 1.20 | 0.50 | 1.16 |
| 3.55 | 1.01 | 1.26 | 0.53 | 1.34 | 1.46 | 0.50 | 2.26 | 1.31 | 0.56 | 1.54 |
| 3.65 | 0.94 | 1.28 | 0.55 | 1.32 | 1.27 | 0.61 | 1.99 | 1.04 | 0.56 | 1.59 |
| 3.75 | 1.06 | 1.31 | 0.61 | 1.31 | 1.30 | 0.57 | 1.86 | 0.97 | 0.58 | 1.61 |
| 3.85 | 1.09 | 1.33 | 0.68 | 1.34 | 1.06 | 0.67 | 1.70 | 0.73 | 0.69 | 1.63 |
| 3.95 | 1.04 | 1.27 | 0.72 | 1.44 | 0.98 | 0.73 | 1.45 | 0.66 | 0.69 | 1.60 |
| 4.05 | 1.06 | 1.25 | 0.79 | 1.39 | 0.75 | 0.82 | 1.41 | 0.64 | 0.74 | 1.55 |
| 4.15 | 1.14 | 1.20 | 0.85 | 1.38 | 0.57 | 0.93 | 1.23 | 0.61 | 0.76 | 1.49 |
| 4.25 | 1.07 | 1.12 | 0.88 | 1.35 | 0.55 | 0.97 | 1.17 | 0.60 | 0.84 | 1.37 |
| 4.35 | 1.06 | 1.04 | 0.89 | 1.31 | 0.54 | 1.06 | 1.01 | 0.66 | 0.91 | 1.40 |
| 4.45 | 1.17 | 0.94 | 0.97 | 1.27 | 0.58 | 1.11 | 0.91 | 0.62 | 0.97 | 1.16 |
| 4.55 | 1.12 | 0.85 | 1.04 | 1.16 | 0.60 | 1.13 | 0.82 | 0.63 | 1.01 | 1.06 |
| 4.65 | 1.09 | 0.80 | 1.04 | 1.08 | 0.58 | 1.10 | 0.78 | 0.63 | 1.11 | 1.00 |
| 4.75 | 1.05 | 0.74 | 1.09 | 1.02 | 0.56 | 1.16 | 0.74 | 0.69 | 1.15 | 0.97 |
| 4.85 | 1.03 | 0.72 | 1.11 | 0.96 | 0.67 | 1.05 | 0.72 | 0.71 | 1.16 | 0.92 |
| 4.95 | 1.00 | 0.74 | 1.12 | 0.90 | 0.68 | 1.09 | 0.74 | 0.81 | 1.20 | 0.80 |
| 5.05 | 0.98 | 0.76 | 1.10 | 0.88 | 0.73 | 1.04 | 0.74 | 0.74 | 1.20 | 0.87 |
| 5.15 | 0.89 | 0.75 | 1.12 | 0.83 | 0.74 | 1.04 | 0.74 | 0.73 | 1.15 | 0.82 |
| 5.25 | 0.88 | 0.83 | 1.08 | 0.83 | 0.80 | 1.05 | 0.72 | 0.84 | 1.17 | 0.80 |
| 5.35 | 0.89 | 0.84 | 1.11 | 0.81 | 0.84 | 1.01 | 0.77 | 0.93 | 1.13 | 0.71 |
| 5.45 | 0.86 | 0.87 | 1.02 | 0.81 | 0.93 | 0.97 | 0.80 | 0.92 | 1.13 | 0.77 |
| 5.55 | 0.87 | 0.89 | 1.02 | 0.84 | 0.95 | 0.93 | 0.83 | 1.04 | 1.09 | 0.88 |
| 5.65 | 0.87 | 0.92 | 1.01 | 0.84 | 0.97 | 0.96 | 0.85 | 0.97 | 1.06 | 0.81 |
| 5.75 | 0.92 | 0.95 | 1.00 | 0.88 | 1.01 | 0.93 | 0.91 | 1.05 | 1.03 | 0.87 |
| 5.85 | 0.93 | 1.00 | 0.97 | 0.91 | 1.15 | 0.95 | 0.98 | 1.04 | 1.00 | 0.93 |
| 5.95 | 0.95 | 1.01 | 0.95 | 0.91 | 1.06 | 0.93 | 0.98 | 1.01 | 1.01 | 0.92 |

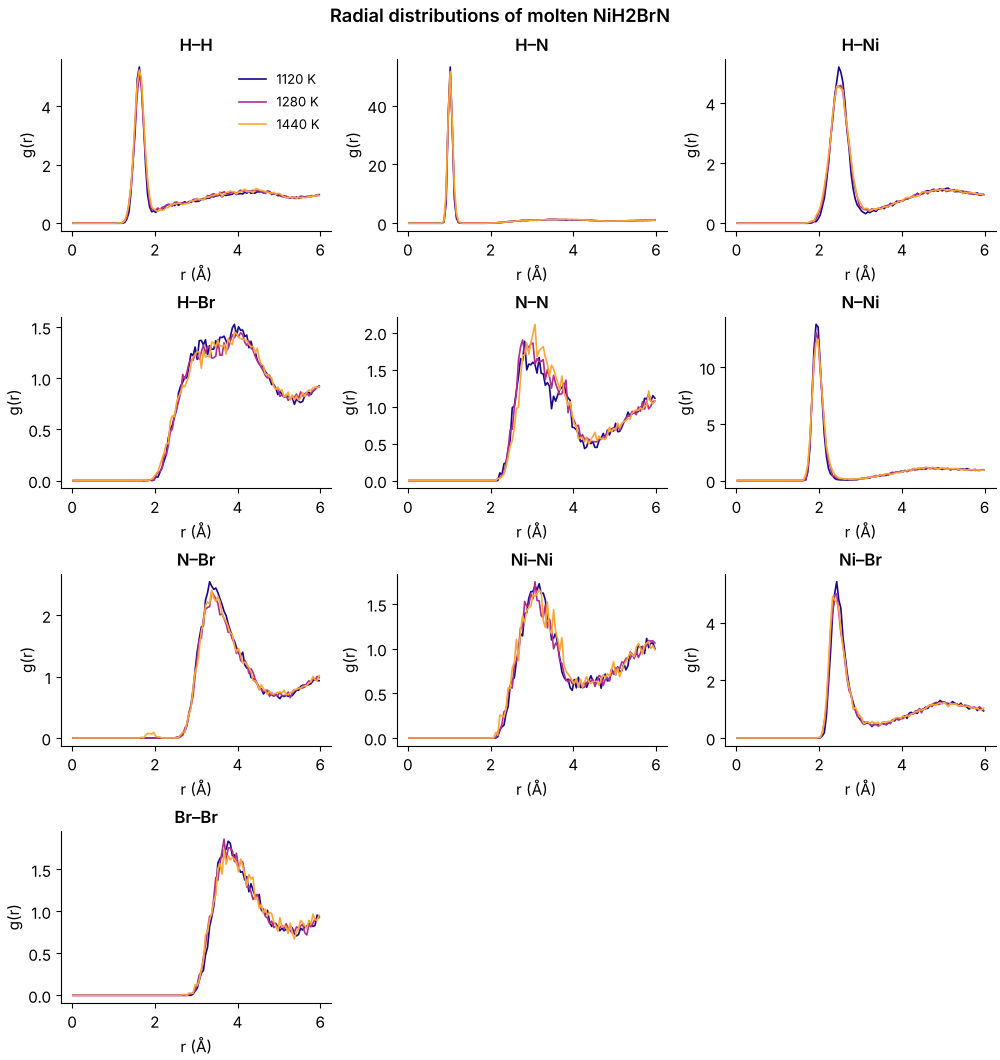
The radial distribution of each pair of elements in molten NiH2BrN, at 1120, 1280 and 1440 K.

The number of neighbours is the integral of 4πr²ρ g(r) out to the minimum after the first peak, on the finer steps. A peak under 0.8 doesn't count, and a pair is left out unless g(r), smoothed, then falls to under 1 and under 0.6 of the peak within the range gathered.

| T (K) | Pair | Peak (Å) | Height | Minimum (Å) | Of the second round the first | Of the first round the second |
| --- | --- | --- | --- | --- | --- | --- |
| 1120 | H–H | 1.62 | 5.3 | 2.05 | 1.11 | 1.11 |
| 1280 | H–H | 1.62 | 5.1 | 2.05 | 1.13 | 1.13 |
| 1440 | H–H | 1.62 | 5.2 | 2.10 | 1.15 | 1.15 |
| 1120 | H–N | 1.03 | 53.2 | 1.45 | 1.00 | 2.00 |
| 1280 | H–N | 1.03 | 50.9 | 1.45 | 1.00 | 2.00 |
| 1440 | H–N | 1.03 | 51.6 | 1.50 | 1.00 | 2.00 |
| 1120 | H–Ni | 2.48 | 5.2 | 3.15 | 2.18 | 4.35 |
| 1280 | H–Ni | 2.53 | 4.6 | 3.25 | 2.25 | 4.51 |
| 1440 | H–Ni | 2.43 | 4.6 | 3.30 | 2.21 | 4.41 |
| 1120 | H–Br | 3.23 | 1.4 | 5.50 | 7.68 | 15.35 |
| 1120 | N–N | 2.83 | 1.9 | 4.55 | 3.64 | 3.64 |
| 1280 | N–N | 3.03 | 1.9 | 4.50 | 3.79 | 3.79 |
| 1440 | N–N | 3.08 | 2.1 | 4.40 | 3.42 | 3.42 |
| 1120 | N–Ni | 1.93 | 13.8 | 2.70 | 2.01 | 2.01 |
| 1280 | N–Ni | 1.93 | 13.1 | 2.75 | 2.02 | 2.02 |
| 1440 | N–Ni | 1.98 | 12.5 | 2.80 | 1.99 | 1.99 |
| 1120 | N–Br | 3.33 | 2.5 | 5.05 | 6.17 | 6.17 |
| 1280 | N–Br | 3.38 | 2.4 | 4.90 | 5.54 | 5.54 |
| 1440 | N–Br | 3.38 | 2.4 | 5.25 | 6.07 | 6.07 |
| 1120 | Ni–Ni | 3.18 | 1.7 | 4.00 | 2.52 | 2.52 |
| 1280 | Ni–Ni | 3.08 | 1.8 | 4.25 | 2.80 | 2.80 |
| 1440 | Ni–Ni | 3.18 | 1.7 | 4.15 | 2.61 | 2.61 |
| 1120 | Ni–Br | 2.43 | 5.4 | 3.35 | 2.17 | 2.17 |
| 1280 | Ni–Br | 2.43 | 5.0 | 3.45 | 2.16 | 2.16 |
| 1440 | Ni–Br | 2.33 | 4.9 | 3.50 | 2.14 | 2.14 |
| 1120 | Br–Br | 3.78 | 1.8 | 5.45 | 6.45 | 6.45 |
| 1280 | Br–Br | 3.68 | 1.9 | 5.35 | 6.09 | 6.09 |
| 1440 | Br–Br | 3.68 | 1.7 | 5.40 | 5.86 | 5.86 |

The same integral, out to about a covalent bond's length, shows bonds between elements that were given negative nominal charges, which those charges don't allow for. The crystal's are counted for as many atoms. All runs began from one melt, so any beyond the crystal's may have formed while that was made.

| T (K) | Pair | Within (Å) | Bonds in the box |
| --- | --- | --- | --- |
| crystal at rest | N–Br | 2.15 | 0.0 |
| 1440 | N–Br | 2.15 | 0.7 |

## Diffusion

The mean squared displacement of H, in Å²:

| Time (ps) | 1120 K | 1280 K | 1440 K |
| --- | --- | --- | --- |
| 0.1 | 1.09 | 1.29 | 1.59 |
| 0.2 | 1.58 | 1.91 | 2.42 |
| 0.3 | 2.09 | 2.51 | 3.20 |
| 0.5 | 2.99 | 3.59 | 4.64 |
| 0.7 | 3.72 | 4.52 | 5.84 |
| 1.1 | 4.92 | 6.10 | 7.97 |
| 1.7 | 6.19 | 7.99 | 10.66 |
| 2.5 | 7.61 | 9.97 | 13.75 |
| 3.8 | 9.39 | 13.25 | 18.53 |
| 5.0 | 11.08 | 15.85 | 22.78 |
| 6.2 | 12.33 | 18.30 | 26.16 |
| 7.5 | 13.45 | 20.52 | 29.76 |
| 8.8 | 14.74 | 22.92 | 33.58 |
| 10.0 | 15.50 | 24.59 | 38.23 |

The mean squared displacement of N, in Å²:

| Time (ps) | 1120 K | 1280 K | 1440 K |
| --- | --- | --- | --- |
| 0.1 | 0.40 | 0.48 | 0.58 |
| 0.2 | 0.74 | 0.90 | 1.13 |
| 0.3 | 1.08 | 1.31 | 1.66 |
| 0.5 | 1.69 | 2.06 | 2.66 |
| 0.7 | 2.19 | 2.72 | 3.55 |
| 1.1 | 3.01 | 3.85 | 5.18 |
| 1.7 | 3.87 | 5.25 | 7.34 |
| 2.5 | 4.86 | 6.82 | 9.95 |
| 3.8 | 6.21 | 9.52 | 14.25 |
| 5.0 | 7.46 | 11.81 | 18.15 |
| 6.2 | 8.53 | 14.01 | 21.52 |
| 7.5 | 9.57 | 16.18 | 25.29 |
| 8.8 | 10.67 | 18.41 | 28.98 |
| 10.0 | 11.31 | 20.12 | 33.66 |

The mean squared displacement of Ni, in Å²:

| Time (ps) | 1120 K | 1280 K | 1440 K |
| --- | --- | --- | --- |
| 0.1 | 0.27 | 0.32 | 0.36 |
| 0.2 | 0.60 | 0.74 | 0.84 |
| 0.3 | 0.91 | 1.13 | 1.30 |
| 0.5 | 1.42 | 1.80 | 2.12 |
| 0.7 | 1.86 | 2.44 | 2.89 |
| 1.1 | 2.55 | 3.52 | 4.33 |
| 1.7 | 3.28 | 4.84 | 6.25 |
| 2.5 | 4.19 | 6.45 | 8.75 |
| 3.8 | 5.61 | 9.00 | 13.00 |
| 5.0 | 6.81 | 11.28 | 16.73 |
| 6.2 | 7.94 | 13.49 | 20.21 |
| 7.5 | 9.07 | 16.04 | 24.59 |
| 8.8 | 10.13 | 18.46 | 28.23 |
| 10.0 | 10.80 | 20.44 | 32.58 |

The mean squared displacement of Br, in Å²:

| Time (ps) | 1120 K | 1280 K | 1440 K |
| --- | --- | --- | --- |
| 0.1 | 0.27 | 0.31 | 0.35 |
| 0.2 | 0.73 | 0.86 | 0.98 |
| 0.3 | 1.20 | 1.43 | 1.67 |
| 0.5 | 2.01 | 2.48 | 2.97 |
| 0.7 | 2.70 | 3.45 | 4.19 |
| 1.1 | 3.79 | 5.15 | 6.52 |
| 1.7 | 5.07 | 7.25 | 9.79 |
| 2.5 | 6.69 | 9.87 | 13.84 |
| 3.8 | 9.52 | 13.99 | 20.20 |
| 5.0 | 11.90 | 17.72 | 26.00 |
| 6.2 | 13.96 | 21.67 | 31.50 |
| 7.5 | 16.47 | 25.88 | 38.16 |
| 8.8 | 19.06 | 30.08 | 44.13 |
| 10.0 | 21.14 | 33.75 | 50.49 |

D is a sixth of the slope between a tenth and four tenths of the run, with an error from resampling the atoms. The table has it in 10⁻⁵ cm²/s, which is a tenth of an Å²/ps.

| Element | 1120 K | 1280 K | 1440 K |
| --- | --- | --- | --- |
| H | 1.75 ± 0.09 | 3.23 ± 0.17 | 5.26 ± 0.31 |
| N | 1.45 ± 0.09 | 2.95 ± 0.22 | 5.13 ± 0.47 |
| Ni | 1.48 ± 0.11 | 3.12 ± 0.21 | 5.23 ± 0.50 |
| Br | 3.19 ± 0.23 | 5.33 ± 0.40 | 8.09 ± 0.58 |

## Viscosity

The viscosity is V/kT times the integral of a shear stress's correlation with itself. Five independent shear stresses were followed, each in two halves of the run, and the error is the standard error of those ten. The table has the integral in mPa s against its upper limit.

| Limit (ps) | 1120 K | 1280 K | 1440 K |
| --- | --- | --- | --- |
| 0.2 | 0.64 ± 0.07 | 0.70 ± 0.07 | 0.52 ± 0.03 |
| 0.4 | 0.80 ± 0.11 | 0.81 ± 0.13 | 0.56 ± 0.05 |
| 0.6 | 0.93 ± 0.16 | 0.89 ± 0.15 | 0.61 ± 0.07 |
| 0.8 | 1.02 ± 0.17 | 0.94 ± 0.18 | 0.64 ± 0.09 |
| 1.0 | 1.04 ± 0.19 | 0.98 ± 0.20 | 0.72 ± 0.10 |
| 1.2 | 1.09 ± 0.21 | 1.01 ± 0.24 | 0.79 ± 0.11 |
| 1.4 | 1.16 ± 0.24 | 1.03 ± 0.27 | 0.84 ± 0.11 |
| 1.6 | 1.23 ± 0.26 | 1.07 ± 0.30 | 0.85 ± 0.13 |
| 1.8 | 1.28 ± 0.29 | 1.13 ± 0.32 | 0.85 ± 0.14 |
| 2.0 | 1.34 ± 0.32 | 1.18 ± 0.32 | 0.83 ± 0.17 |
| 2.2 | 1.42 ± 0.36 | 1.21 ± 0.31 | 0.83 ± 0.19 |
| 2.4 | 1.43 ± 0.38 | 1.18 ± 0.31 | 0.83 ± 0.18 |
| 2.6 | 1.48 ± 0.40 | 1.14 ± 0.30 | 0.79 ± 0.17 |
| 2.8 | 1.46 ± 0.41 | 1.05 ± 0.28 | 0.76 ± 0.17 |
| 3.0 | 1.43 ± 0.41 | 1.01 ± 0.28 | 0.70 ± 0.17 |
| 3.2 | 1.37 ± 0.41 | 0.98 ± 0.28 | 0.71 ± 0.16 |
| 3.4 | 1.37 ± 0.45 | 0.91 ± 0.29 | 0.72 ± 0.16 |
| 3.6 | 1.33 ± 0.48 | 0.83 ± 0.32 | 0.73 ± 0.16 |
| 3.8 | 1.30 ± 0.51 | 0.77 ± 0.35 | 0.74 ± 0.18 |
| 4.0 | 1.24 ± 0.55 | 0.77 ± 0.36 | 0.70 ± 0.18 |

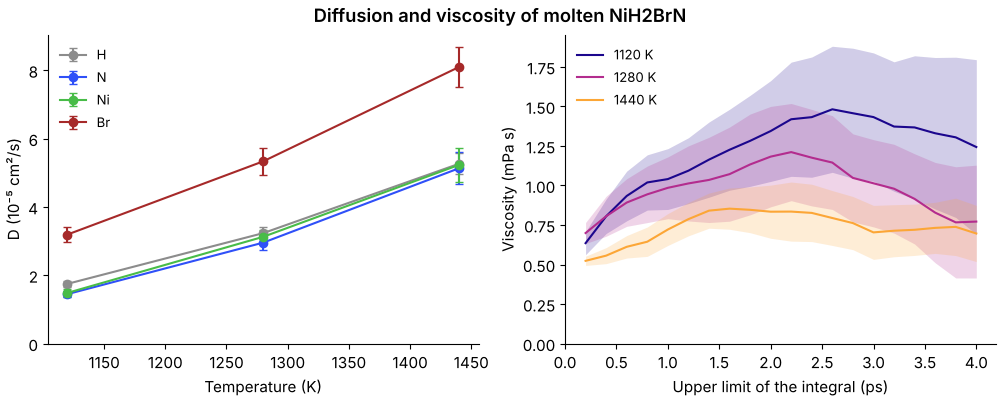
Each element's diffusion coefficient in molten NiH2BrN against temperature (left), and the Green–Kubo integral of its shear stress with its standard error (right). Its noise grows with the limit, so a viscosity is read from the first stretch that rises by under 15%, if there is one, and leaves out any later drift.

Noise grows with the limit, so the value taken is the mean over the first stretch, from 0.6, 1, 1.4 or 2 ps to twice that, in which the integral rises by under 15%. Half that stretch's change is added to its error in quadrature. Failing such a stretch the last is used, and gives only a lower limit if the rise is larger than the error. At 1120 K it is 1.38 ± 0.43 mPa s, from 2 to 4 ps. At 1280 K it is 0.96 ± 0.20 mPa s, from 0.6 to 1.2 ps. At 1440 K it is 0.82 ± 0.16 mPa s, from 1.4 to 2.8 ps.

In the runs of the melt the potential warned, for 2% of the configurations, that its answers are less reliable.
